# The vibrations of CsRbAgBrF2

The nominal charges in CsRbAgBrF2 are Cs +1, Rb +1, Ag +1, Br -1 and F -1. These are the harmonic vibrations of its low states, in a learned interatomic potential.

## S1, at 0.0 meV/atom

Harmonic phonons, in a supercell of 60 atoms: the mean frequency is 3.44 THz and the highest 9.29 THz.
At Γ, in THz: 0.00 0.00 0.00 1.01 1.12 1.25 1.39 1.57 1.58 1.65 1.78 1.87 2.06 2.12 2.13 2.14 2.24 2.91 3.00 3.15 3.50 3.61 3.68 3.91 3.98 4.00 4.04 4.25 5.09 5.18 5.76 6.15 6.79 7.01 9.04 9.29
This small supercell only interpolates most wave vectors, so imaginary modes in it are weak evidence of instability. They came out at q = (0, 0, 0.5), 0.39i THz; q = (0, 0, 0.333), 0.34i THz.
The zero-point energy is 21.4 meV/atom. The vibrational free energy is -60.9 meV/atom at 300 K and -442.0 at 900 K, with entropies of 5.46 and 8.71 k per atom.

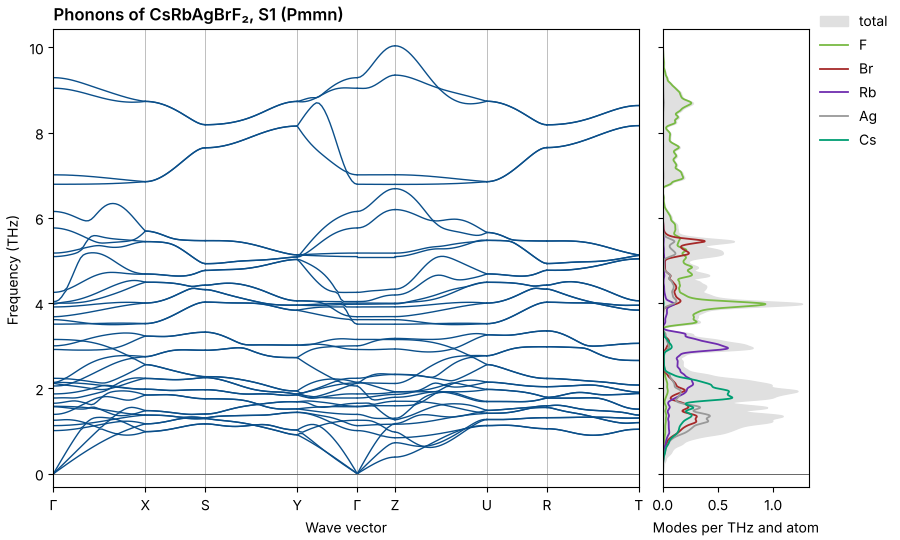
The phonon dispersion of S1, the lowest state, and its density of states by element, from finite displacements in a supercell of 384 atoms in the learned potential, with no splitting of longitudinal and transverse optical modes at Γ. No branch is imaginary. The search's smaller supercell had given 0.39i THz at q = (0, 0, 0.5), which this one doesn't bear out. The top tenth of the frequency range, which ends near 10.0 THz, is 94% F by kinetic energy, and the lowest 15% of the modes are 38% Ag, 27% Br and 23% Cs.

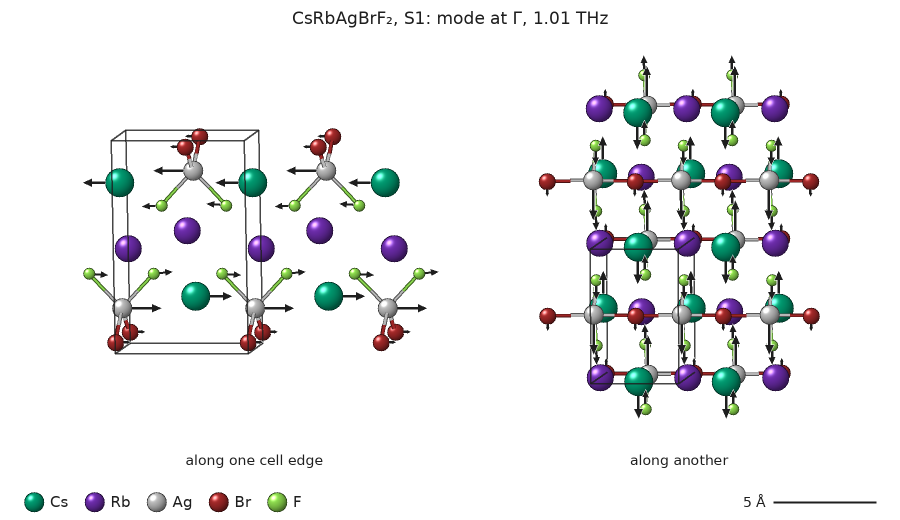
The lowest optical mode at Γ, in S1: 1.01 THz (34 cm⁻¹). By kinetic energy it is 55% Ag and 38% Cs. The arrows give the atoms' displacements, much enlarged and seen along two edges of the cell. Those under 15% of the largest are left out.

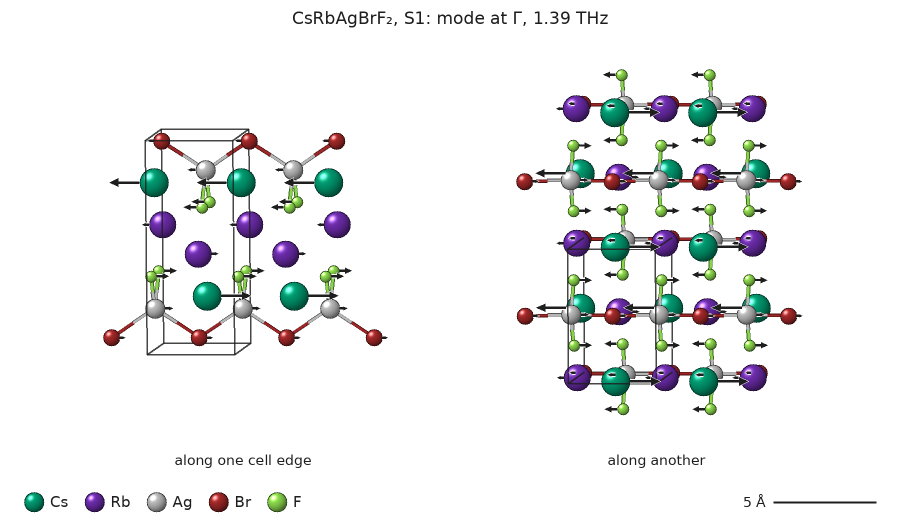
The mode at Γ in which Cs carries most of the motion, in S1: 1.39 THz (46 cm⁻¹). By kinetic energy it is 85% Cs. The arrows give the atoms' displacements, much enlarged and seen along two edges of the cell. Those under 15% of the largest are left out.

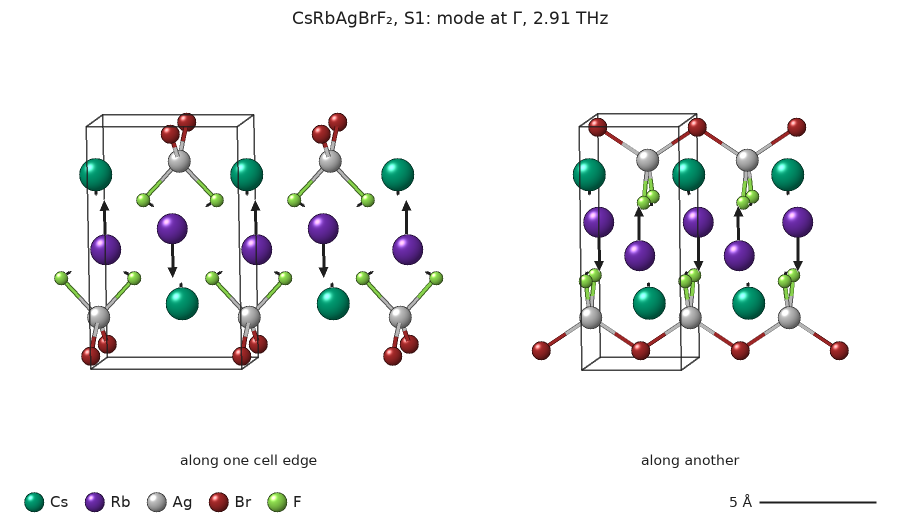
The mode at Γ in which Rb carries most of the motion, in S1: 2.91 THz (97 cm⁻¹). By kinetic energy it is 94% Rb. The arrows give the atoms' displacements, much enlarged and seen along two edges of the cell. Those under 15% of the largest are left out.

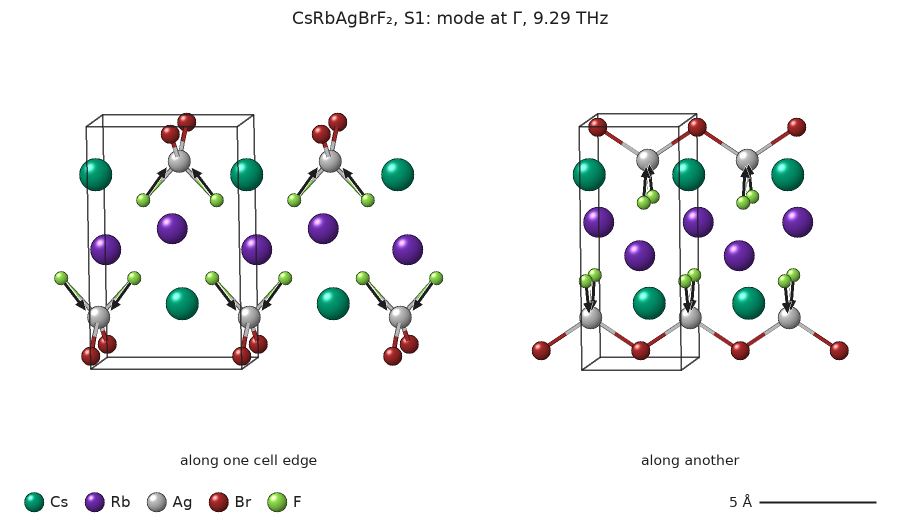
The highest mode at Γ, in S1: 9.29 THz (310 cm⁻¹). By kinetic energy it is 93% F. The arrows give the atoms' displacements, much enlarged and seen along two edges of the cell. Those under 15% of the largest are left out.

## S106, at +8.7 meV/atom

Harmonic phonons, in a supercell of 36 atoms: the mean frequency is 3.44 THz and the highest 8.80 THz.
At Γ, in THz: 0.00 0.00 0.00 0.55 0.57 0.70 1.12 1.13 1.25 1.28 1.52 1.54 1.56 1.66 1.88 2.16 2.19 2.99 3.04 3.21 3.41 4.13 4.38 4.38 4.67 4.72 4.78 5.13 5.28 5.29 5.80 6.72 6.74 6.96 7.87 8.80
This small supercell only interpolates most wave vectors, so imaginary modes in it are weak evidence of instability. They came out at q = (0, 0.5, 0.5), 0.90i THz; q = (0, 0.5, 0), 0.80i THz; q = (0, 0.333, 0.333), 0.76i THz; q = (0, 0.333, -0.333), 0.72i THz.
On the mesh, 0.9% of the modes came out below 0.3i THz. Imaginary modes count as real in what follows.
The zero-point energy is 21.4 meV/atom. The vibrational free energy is -64.1 meV/atom at 300 K and -451.6 at 900 K, with entropies of 5.58 and 8.83 k per atom.

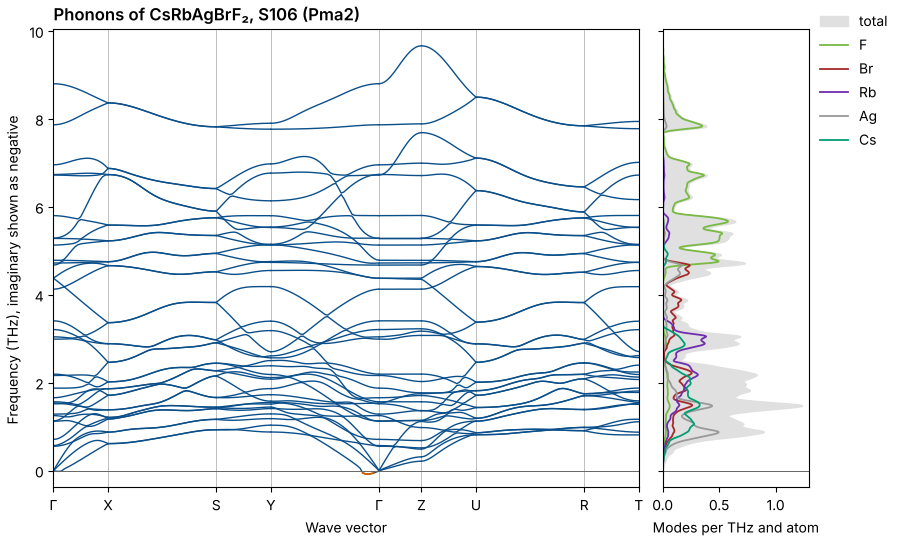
The phonon dispersion of S106, at +8.7 meV/atom, and its density of states by element, from finite displacements in a supercell of 192 atoms in the learned potential, with no splitting of longitudinal and transverse optical modes at Γ. No branch is imaginary by more than 0.1i THz. The search's smaller supercell had given 0.90i THz at q = (0, 0.5, 0.5), which this one doesn't bear out. The top tenth of the frequency range, which ends near 9.6 THz, is 89% F by kinetic energy, and the lowest 15% of the modes are 45% Ag and 30% Cs.

## S107, at +8.7 meV/atom

Harmonic phonons, in a supercell of 36 atoms: the mean frequency is 3.43 THz and the highest 8.79 THz.
At Γ, in THz: 0.00 0.00 0.00 0.56 0.57 0.71 1.11 1.13 1.24 1.26 1.53 1.53 1.57 1.65 1.89 2.17 2.19 3.00 3.04 3.21 3.40 4.14 4.38 4.40 4.67 4.72 4.79 5.13 5.27 5.28 5.80 6.72 6.73 6.96 7.86 8.79
This small supercell only interpolates most wave vectors, so imaginary modes in it are weak evidence of instability. They came out at q = (0, 0.5, 0.5), 0.95i THz; q = (0, 0.5, 0), 0.88i THz; q = (0, 0.333, -0.333), 0.81i THz; q = (0, 0.333, 0.333), 0.80i THz.
On the mesh, 0.9% of the modes came out below 0.3i THz. Imaginary modes count as real in what follows.
The zero-point energy is 21.3 meV/atom. The vibrational free energy is -64.5 meV/atom at 300 K and -452.8 at 900 K, with entropies of 5.60 and 8.85 k per atom.

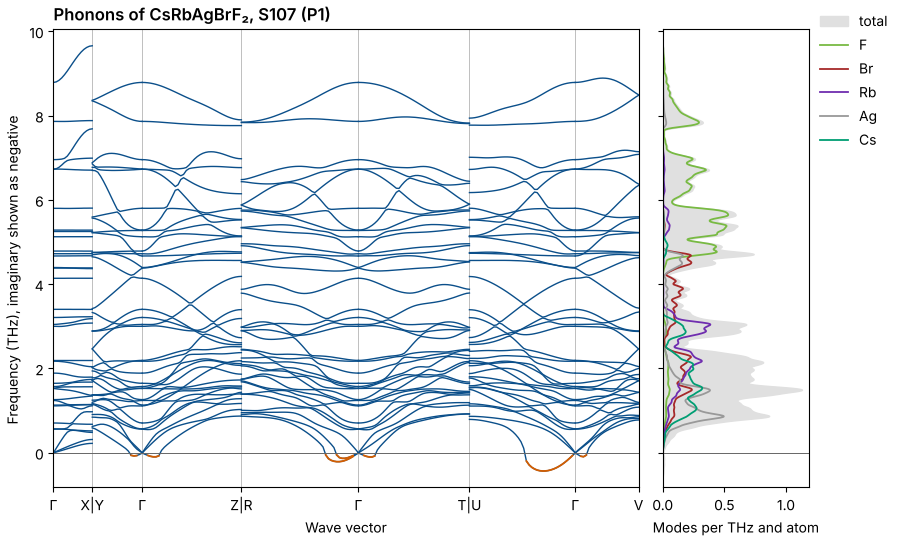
The phonon dispersion of S107, at +8.7 meV/atom, and its density of states by element, from finite displacements in a supercell of 192 atoms in the learned potential, with no splitting of longitudinal and transverse optical modes at Γ. A branch dips to 0.43i THz, but only where it is interpolated: at the wave vectors that the supercell holds, none is imaginary. The search's smaller supercell had given 0.95i THz at q = (0, 0.5, 0.5), which this one doesn't bear out. The top tenth of the frequency range, which ends near 9.6 THz, is 89% F by kinetic energy, and the lowest 15% of the modes are 45% Ag and 30% Cs.
